# Field gradients at the nuclei: BaTi12Zn4, polymorph F1

BaTi12Zn4 is treated as an alloy, with no charges.

A nucleus with a spin above 1/2 isn't spherical, so its energy depends on its direction in the gradient of the electric field at its site. That gradient is a traceless tensor, zero at a cubic site, and comes mostly from the atom's own p and d electrons close to the nucleus. It is therefore a sensitive mark of how a site is bonded. Its principal values are ordered so that |Vxx| ≤ |Vyy| ≤ |Vzz|, and it is described by Vzz and the asymmetry η = |Vxx − Vyy|/|Vzz|. The sign of Vzz means little where η is near 1.

VASP finds the tensor from the all-electron density that the PAW method rebuilds inside each atom. The structures are held as they were relaxed in r²SCAN+rVV10, and the dispersion term, which hardly touches the density, is left out here. Each run is made in r²SCAN and again in LAK, a meta-GGA of another design, and the difference is the error bar. Each functional has its own zero of total energy, so the two energies can't be compared. The bar shows how far a value hangs on the functional, and leaves out the error of the structure, vibrations and spin–orbit coupling. Like atoms' values are averaged. A gradient under 0.005×10²¹ V/m² is within the numerical noise, and gets no η or coupling.

The coupling C_Q = eQVzz/h sets the levels of H = h C_Q [3Iz² − I(I + 1) + η(Ix² − Iy²)]/(4I(2I − 1)), whose transitions in no magnetic field are the lines of quadrupole resonance. Nuclear constants, which are inputs: ⁴⁹Ti, spin 7/2, Q = 247 mb; ⁶⁷Zn, spin 5/2, Q = 122 mb; ¹³⁷Ba, spin 3/2, Q = 236 mb.

Ordering of polymorph F1: F1-64, Immm, 34 atoms, standing for orderings with 98% of the polymorph's weight at 300 K. Taken as metals: BaTi12Zn4, Ti2Zn, Ti, Ba.

For reference, Ti2Zn, Ti and Ba are relaxed in the same way and put through the same calculation. They made up the lowest mixture of competing phases at 0 K in the learned potential of the structure search. DFT may favour another mixture, so a sample that split could hold other phases, with other spectra.

## BaTi12Zn4, polymorph F1, ordering F1-64

Within 0.02 Å its space group is Immm, and its cell of 34 atoms has these vectors in Å, which fix x, y and z: a₁ = (-4.0638, 0.0000, 0.0000); a₂ = (0.0000, 4.0646, 0.0000); a₃ = (2.0319, -2.0323, -38.6485). Each atom's number in VASP's tables for this cell (a supercell has its own), its site and its fractional coordinates are:

```
  1 Ti1   0.50000 0.50000 0.00000
  2 Ti2   0.57688 0.07688 0.15377
  3 Ti3   0.67764 0.17764 0.35528
  4 Ti4   0.34802 0.34802 0.69604
  5 Ti5   0.37464 0.87464 0.74927
  6 Ti2   0.42312 0.92312 0.84623
  7 Ti6   0.44879 0.44879 0.89757
  8 Ti5   0.62537 0.12536 0.25073
  9 Ti6   0.55121 0.55121 0.10242
 10 Ti4   0.65198 0.65198 0.30396
 11 Ti3   0.32236 0.82236 0.64472
 12 Ti7   0.97546 0.47546 0.95092
 13 Ti8   0.00000 0.00000 0.00000
 14 Ti9   0.07660 0.57660 0.15319
 15 Ti10  0.17769 0.67769 0.35537
 16 Ti11  0.84827 0.84827 0.69654
 17 Ti12  0.87461 0.37461 0.74923
 18 Ti9   0.92340 0.42340 0.84681
 19 Ti13  0.94878 0.94878 0.89755
 20 Ti7   0.02454 0.52454 0.04908
 21 Ti12  0.12539 0.62539 0.25077
 22 Ti13  0.05122 0.05122 0.10245
 23 Ti11  0.15173 0.15173 0.30345
 24 Ti10  0.82232 0.32231 0.64463
 25 Zn1   0.39888 0.39888 0.79776
 26 Zn2   0.47453 0.97453 0.94905
 27 Zn1   0.60112 0.60112 0.20224
 28 Zn2   0.52547 0.02547 0.05095
 29 Zn3   0.89891 0.89891 0.79782
 30 Zn3   0.10109 0.10109 0.20218
 31 Zn4   0.20124 0.20123 0.40247
 32 Zn4   0.79876 0.79876 0.59753
 33 Ba1   0.72439 0.72439 0.44878
 34 Ba1   0.27561 0.27561 0.55122
```

| Site | Atoms in the cell | Neighbours (within 1.2 times either atom's nearest, as they are or scaled by covalent radii, with no atom but hydrogen between; a cation among anions lists only those) |
| --- | --- | --- |
| Ti1 | 1 | 8 Ti at 2.78–2.87 Å; 4 Zn at 2.83 Å |
| Ti2 | 2 | 4 Zn at 2.76 Å; 8 Ti at 2.84–2.87 Å |
| Ti3 | 2 | 2 Zn at 2.73 Å; 8 Ti at 2.84–2.87 Å; 2 Ba at 4.15 Å |
| Ti4 | 2 | 12 Ti at 2.84–2.89 Å |
| Ti5 | 2 | 4 Zn at 2.76 Å; 8 Ti at 2.87–2.89 Å |
| Ti6 | 2 | 10 Ti at 2.82–2.89 Å; 2 Zn at 2.84 Å |
| Ti7 | 2 | 8 Ti at 2.78–2.90 Å; 4 Zn at 2.87 Å |
| Ti8 | 1 | 8 Ti at 2.78–2.87 Å; 4 Zn at 2.83 Å |
| Ti9 | 2 | 4 Zn at 2.78 Å; 8 Ti at 2.82–2.87 Å |
| Ti10 | 2 | 2 Zn at 2.73 Å; 8 Ti at 2.84–2.87 Å; 2 Ba at 4.14 Å |
| Ti11 | 2 | 12 Ti at 2.85–2.88 Å |
| Ti12 | 2 | 4 Zn at 2.77 Å; 8 Ti at 2.87–2.89 Å |
| Ti13 | 2 | 10 Ti at 2.82–2.90 Å; 2 Zn at 2.84 Å |
| Zn1 | 2 | 8 Ti at 2.76–2.78 Å; 4 Zn at 2.87 Å |
| Zn2 | 2 | 12 Ti at 2.83–2.87 Å |
| Zn3 | 2 | 8 Ti at 2.76–2.78 Å; 4 Zn at 2.87 Å |
| Zn4 | 2 | 4 Ti at 2.73 Å; 4 Ba at 3.39 Å |
| Ba1 | 2 | 4 Zn at 3.39 Å; 4 Ba at 4.06 Å; 4 Ti at 4.14 Å |

The main run is in r²SCAN, on a 10×10×1 mesh of k-points. Its settings, its last cycles and its gradients are:

```
ENCUT = 600
LASPH = True
EDIFF = 6.799999999999999e-06
ISMEAR = 0
SIGMA = 0.1
METAGGA = R2SCAN
LEFG = True

       N       E                     dE             d eps       ncg     rms          rms(c)
DAV:  55    -0.493050508518E+03   -0.15256E-04   -0.24329E-04 35384   0.877E-02    0.410E-02
DAV:  56    -0.493050491250E+03    0.17267E-04   -0.16703E-04 28664   0.777E-02    0.144E-02
DAV:  57    -0.493050494119E+03   -0.28690E-05   -0.31614E-05 20976   0.443E-02
   1 F= -.49305049E+03 E0= -.49294957E+03  d E =-.201846E+00

Electric field gradients (V/A^2)
---------------------------------------------------------------------
 ion       V_xx      V_yy      V_zz      V_xy      V_xz      V_yz
---------------------------------------------------------------------
   1     -19.575     8.376    11.199    -0.000     0.023    -0.001
   2      -2.002    -1.931     3.932    -0.000     0.000    -0.000
   3     -17.300    17.296     0.004     0.000    -0.008    -0.000
   4       8.741     8.459   -17.200    -0.000    -0.011    -0.001
   5      -6.973    -4.690    11.663    -0.000     0.004     0.000
   6      -2.002    -1.931     3.932    -0.000     0.000    -0.000
   7       0.496     1.648    -2.144     0.000     0.002    -0.000
   8      -6.973    -4.690    11.663    -0.000     0.004     0.000
   9       0.496     1.648    -2.144     0.000     0.002    -0.000
  10       8.741     8.459   -17.200    -0.000    -0.011    -0.001
  11     -17.300    17.296     0.004     0.000    -0.008    -0.000
  12       7.698     7.432   -15.131     0.000     0.011    -0.000
  13       8.275   -19.592    11.317    -0.000    -0.003    -0.001
  14      -5.686    -5.753    11.438     0.000    -0.006     0.000
  15      17.403   -17.329    -0.075     0.000    -0.005    -0.000
  16       5.552     5.796   -11.348    -0.000    -0.002    -0.001
  17      -5.080    -7.306    12.386     0.000    -0.008     0.000
  18      -5.686    -5.753    11.438     0.000    -0.006     0.000
  19       1.727     0.399    -2.126     0.000    -0.002    -0.000
  20       7.698     7.432   -15.131     0.000     0.011    -0.000
  21      -5.080    -7.306    12.386     0.000    -0.008     0.000
  22       1.727     0.399    -2.126     0.000    -0.002    -0.000
  23       5.552     5.796   -11.348    -0.000    -0.002    -0.001
  24      17.403   -17.329    -0.075     0.000    -0.005    -0.000
  25      14.743    15.049   -29.791     0.000     0.001    -0.000
  26      -4.436    -4.390     8.826     0.000     0.001     0.000
  27      14.743    15.049   -29.791     0.000     0.001    -0.000
  28      -4.436    -4.390     8.826     0.000     0.001     0.000
  29      14.226    13.891   -28.116     0.000     0.011    -0.000
  30      14.226    13.891   -28.116     0.000     0.011    -0.000
  31       6.384     6.014   -12.398    -0.000     0.007    -0.001
  32       6.384     6.014   -12.398    -0.000     0.007    -0.001
  33      51.343    52.255  -103.598     0.000     0.034     0.000
  34      51.343    52.255  -103.598     0.000     0.034     0.000
```

For an error bar it is repeated in LAK, on a 10×10×1 mesh of k-points. Its settings, its last cycles and its gradients are:

```
ENCUT = 600
LASPH = True
EDIFF = 6.799999999999999e-06
ISMEAR = 0
SIGMA = 0.1
METAGGA = LAK
LEFG = True

       N       E                     dE             d eps       ncg     rms          rms(c)
DAV:  25     0.103141372502E+03   -0.13647E-04   -0.13556E-04 20008   0.213E-02    0.495E-04
DAV:  26     0.103141362537E+03   -0.99647E-05   -0.95785E-05 19880   0.179E-02    0.308E-04
DAV:  27     0.103141355875E+03   -0.66622E-05   -0.67449E-05 19600   0.158E-02
   1 F= 0.10314136E+03 E0= 0.10322980E+03  d E =-.176887E+00

Electric field gradients (V/A^2)
---------------------------------------------------------------------
 ion       V_xx      V_yy      V_zz      V_xy      V_xz      V_yz
---------------------------------------------------------------------
   1     -28.326    11.535    16.790    -0.000     0.001    -0.001
   2      -2.280    -2.129     4.409     0.000    -0.030    -0.000
   3     -17.199    17.194     0.005     0.000    -0.032    -0.000
   4      10.373    10.104   -20.477    -0.000    -0.024    -0.001
   5      -8.725    -4.924    13.648    -0.000    -0.024     0.000
   6      -2.280    -2.129     4.409     0.000    -0.030    -0.000
   7      -2.588     3.575    -0.987     0.000    -0.024     0.000
   8      -8.725    -4.924    13.648    -0.000    -0.024     0.000
   9      -2.588     3.575    -0.987     0.000    -0.024     0.000
  10      10.373    10.104   -20.477    -0.000    -0.024    -0.001
  11     -17.199    17.194     0.005     0.000    -0.032    -0.000
  12      11.270    10.969   -22.239     0.000     0.001    -0.001
  13      11.419   -28.286    16.867    -0.000     0.001    -0.001
  14      -5.812    -5.814    11.627     0.000    -0.028     0.000
  15      17.249   -17.232    -0.017     0.000    -0.020    -0.000
  16       8.116     8.397   -16.513    -0.000    -0.026    -0.001
  17      -5.343    -8.968    14.311     0.000    -0.033     0.000
  18      -5.812    -5.814    11.627     0.000    -0.028     0.000
  19       3.702    -2.622    -1.081     0.000    -0.026    -0.000
  20      11.270    10.969   -22.239     0.000     0.001    -0.001
  21      -5.343    -8.968    14.311     0.000    -0.033     0.000
  22       3.702    -2.622    -1.081     0.000    -0.026    -0.000
  23       8.116     8.397   -16.513    -0.000    -0.026    -0.001
  24      17.249   -17.232    -0.017     0.000    -0.020    -0.000
  25      13.330    13.756   -27.086     0.000    -0.001    -0.000
  26      -4.173    -4.126     8.299    -0.000    -0.003     0.000
  27      13.330    13.756   -27.086     0.000    -0.001    -0.000
  28      -4.173    -4.126     8.299    -0.000    -0.003     0.000
  29      13.015    12.707   -25.722     0.000    -0.005    -0.000
  30      13.015    12.707   -25.722     0.000    -0.005    -0.000
  31       4.472     4.226    -8.699    -0.000     0.009    -0.001
  32       4.472     4.226    -8.699    -0.000     0.009    -0.001
  33      55.866    56.767  -112.633     0.000     0.103     0.000
  34      55.866    56.767  -112.633     0.000     0.103     0.000
```

At Ba1, atom 33 of the table, the tensor's principal values are 51.34, 52.26 and -103.60 V/Å². As 1 V/Å² is 10²⁰ V/m², Vzz = -10.360×10²¹ V/m², and η = |5.134 − (5.226)|/10.360 = 0.01. Its coupling is C_Q = eQVzz/h = 0.02418 × (236) × (-10.360) = -59.118 MHz.

| Site | Atoms | Vzz (10²¹ V/m²) | η |
| --- | --- | --- | --- |
| Ti1 | 1 | -1.958 ± 0.875 | 0.14 ± 0.04 |
| Ti2 | 2 | +0.393 ± 0.048 | 0.02 ± 0.02 |
| Ti3 | 2 | -1.730 ± 0.010 | 1.00 ± <0.01 |
| Ti4 | 2 | -1.720 ± 0.328 | 0.02 ± <0.01 |
| Ti5 | 2 | +1.166 ± 0.199 | 0.20 ± 0.08 |
| Ti6 | 2 | -0.214 ± 0.572 | 0.54 ± 0.09 |
| Ti7 | 2 | -1.513 ± 0.711 | 0.02 ± <0.01 |
| Ti8 | 1 | -1.959 ± 0.869 | 0.16 ± 0.04 |
| Ti9 | 2 | +1.144 ± 0.019 | 0.01 ± 0.01 |
| Ti10 | 2 | +1.740 ± 0.015 | 0.99 ± 0.01 |
| Ti11 | 2 | -1.135 ± 0.517 | 0.02 ± <0.01 |
| Ti12 | 2 | +1.239 ± 0.193 | 0.18 ± 0.07 |
| Ti13 | 2 | -0.213 ± 0.583 | 0.62 ± 0.21 |
| Zn1 | 2 | -2.979 ± 0.270 | 0.01 ± 0.01 |
| Zn2 | 2 | +0.883 ± 0.053 | 0.01 ± <0.01 |
| Zn3 | 2 | -2.812 ± 0.239 | 0.01 ± <0.01 |
| Zn4 | 2 | -1.240 ± 0.370 | 0.03 ± <0.01 |
| Ba1 | 2 | -10.360 ± 0.904 | 0.01 ± <0.01 |

| Site | Nucleus | C_Q (MHz) | Lines with no applied or hyperfine field (MHz) |
| --- | --- | --- | --- |
| Ti1 | ⁴⁹Ti | -11.69 ± 5.23 | 0.90, 1.65, 2.50 |
| Ti2 | ⁴⁹Ti | +2.35 ± 0.28 | 0.17, 0.34, 0.50 |
| Ti3 | ⁴⁹Ti | -10.33 ± 0.06 | 1.98, 1.39, 1.98 |
| Ti4 | ⁴⁹Ti | -10.27 ± 1.96 | 0.73, 1.47, 2.20 |
| Ti5 | ⁴⁹Ti | +6.97 ± 1.19 | 0.56, 0.98, 1.49 |
| Ti6 | ⁴⁹Ti | -1.28 ± 3.42 | 0.16, 0.17, 0.27 |
| Ti7 | ⁴⁹Ti | -9.04 ± 4.25 | 0.65, 1.29, 1.94 |
| Ti8 | ⁴⁹Ti | -11.70 ± 5.19 | 0.91, 1.65, 2.50 |
| Ti9 | ⁴⁹Ti | +6.83 ± 0.11 | 0.49, 0.98, 1.46 |
| Ti10 | ⁴⁹Ti | +10.39 ± 0.09 | 1.98, 1.40, 1.99 |
| Ti11 | ⁴⁹Ti | -6.78 ± 3.08 | 0.48, 0.97, 1.45 |
| Ti12 | ⁴⁹Ti | +7.40 ± 1.15 | 0.59, 1.04, 1.58 |
| Ti13 | ⁴⁹Ti | -1.27 ± 3.48 | 0.17, 0.17, 0.26 |
| Zn1 | ⁶⁷Zn | -8.79 ± 0.80 | 1.32, 2.64 |
| Zn2 | ⁶⁷Zn | +2.60 ± 0.16 | 0.39, 0.78 |
| Zn3 | ⁶⁷Zn | -8.29 ± 0.71 | 1.24, 2.49 |
| Zn4 | ⁶⁷Zn | -3.66 ± 1.09 | 0.55, 1.10 |
| Ba1 | ¹³⁷Ba | -59.1 ± 5.2 | 29.6 |

## Ti2Zn, a competing phase

Within 0.02 Å its space group is I4/mmm, and its cell of 3 atoms has these vectors in Å, which fix x, y and z: a₁ = (-3.0145, 0.0000, 0.0000); a₂ = (0.0000, 3.0145, 0.0000); a₃ = (1.5073, -1.5073, -5.2643). Each atom's number in VASP's tables for this cell (a supercell has its own), its site and its fractional coordinates are:

```
  1 Ti1   0.33666 0.33666 0.67332
  2 Ti1   0.66334 0.66334 0.32668
  3 Zn1   0.00000 0.00000 0.00000
```

| Site | Atoms in the cell | Neighbours (within 1.2 times either atom's nearest, as they are or scaled by covalent radii, with no atom but hydrogen between; a cation among anions lists only those) |
| --- | --- | --- |
| Ti1 | 2 | 4 Zn at 2.74 Å; 8 Ti at 2.81–3.01 Å |
| Zn1 | 1 | 8 Ti at 2.74 Å; 4 Zn at 3.01 Å |

The main run is in r²SCAN, on a 14×14×8 mesh of k-points. Its settings, its last cycles and its gradients are:

```
ENCUT = 600
LASPH = True
EDIFF = 6e-07
ISMEAR = 0
SIGMA = 0.1
METAGGA = R2SCAN
LEFG = True

       N       E                     dE             d eps       ncg     rms          rms(c)
DAV:   7    -0.398005118266E+02   -0.58289E-05   -0.66929E-06 32069   0.434E-02    0.253E-03
DAV:   8    -0.398005125307E+02   -0.70405E-06   -0.74914E-07 20519   0.219E-02    0.466E-04
DAV:   9    -0.398005129617E+02   -0.43103E-06   -0.30108E-07 20214   0.124E-02
   1 F= -.39800513E+02 E0= -.39793620E+02  d E =-.137857E-01

Electric field gradients (V/A^2)
---------------------------------------------------------------------
 ion       V_xx      V_yy      V_zz      V_xy      V_xz      V_yz
---------------------------------------------------------------------
   1      -4.572    -4.572     9.144     0.000     0.001    -0.001
   2      -4.572    -4.572     9.144     0.000     0.001    -0.001
   3       6.705     6.705   -13.409     0.000    -0.001     0.001
```

For an error bar it is repeated in LAK, on a 14×14×8 mesh of k-points. Its settings, its last cycles and its gradients are:

```
ENCUT = 600
LASPH = True
EDIFF = 6e-07
ISMEAR = 0
SIGMA = 0.1
METAGGA = LAK
LEFG = True

       N       E                     dE             d eps       ncg     rms          rms(c)
DAV:   8     0.714126866563E+01   -0.18951E-05   -0.25590E-06 26080   0.335E-02    0.208E-03
DAV:   9     0.714127396800E+01    0.53024E-05   -0.13895E-06 22167   0.239E-02    0.793E-04
DAV:  10     0.714127354791E+01   -0.42010E-06   -0.28230E-07 20208   0.179E-02
   1 F= 0.71412735E+01 E0= 0.71472629E+01  d E =-.119786E-01

Electric field gradients (V/A^2)
---------------------------------------------------------------------
 ion       V_xx      V_yy      V_zz      V_xy      V_xz      V_yz
---------------------------------------------------------------------
   1      -5.806    -5.806    11.612     0.000     0.001    -0.001
   2      -5.806    -5.806    11.612     0.000     0.001    -0.001
   3       5.851     5.851   -11.703     0.000    -0.001     0.001
```

At Ti1, atom 1 of the table, the tensor's principal values are -4.57, -4.57 and 9.14 V/Å². As 1 V/Å² is 10²⁰ V/m², Vzz = 0.914×10²¹ V/m², and η = |-0.457 − (-0.457)|/0.914 = 0.00. Its coupling is C_Q = eQVzz/h = 0.02418 × (247) × (0.914) = 5.461 MHz.

| Site | Atoms | Vzz (10²¹ V/m²) | η |
| --- | --- | --- | --- |
| Ti1 | 2 | +0.914 ± 0.247 | 0.00 ± <0.01 |
| Zn1 | 1 | -1.341 ± 0.171 | 0.00 ± <0.01 |

| Site | Nucleus | C_Q (MHz) | Lines with no applied or hyperfine field (MHz) |
| --- | --- | --- | --- |
| Ti1 | ⁴⁹Ti | +5.46 ± 1.47 | 0.39, 0.78, 1.17 |
| Zn1 | ⁶⁷Zn | -3.96 ± 0.50 | 0.59, 1.19 |

## Ti, a competing phase

Within 0.02 Å its space group is P63/mmc, and its cell of 2 atoms has these vectors in Å, which fix x, y and z: a₁ = (2.9342, 0.0000, 0.0000); a₂ = (-1.4671, 2.5411, 0.0000); a₃ = (0.0000, 0.0000, 4.6053). Each atom's number in VASP's tables for this cell (a supercell has its own), its site and its fractional coordinates are:

```
  1 Ti1   0.33333 0.66667 0.75000
  2 Ti1   0.66667 0.33333 0.25000
```

| Site | Atoms in the cell | Neighbours (within 1.2 times either atom's nearest, as they are or scaled by covalent radii, with no atom but hydrogen between; a cation among anions lists only those) |
| --- | --- | --- |
| Ti1 | 2 | 12 Ti at 2.86–2.93 Å |

The main run is in r²SCAN, on a 16×16×9 mesh of k-points. Its settings, its last cycles and its gradients are:

```
ENCUT = 600
LASPH = True
EDIFF = 4e-07
ISMEAR = 0
SIGMA = 0.1
METAGGA = R2SCAN
LEFG = True

       N       E                     dE             d eps       ncg     rms          rms(c)
DAV:   5    -0.303252362352E+02    0.10764E-04   -0.49576E-05 10312   0.130E-01    0.448E-03
DAV:   6    -0.303252419751E+02   -0.57399E-05   -0.63421E-06  9737   0.407E-02    0.238E-03
DAV:   7    -0.303252420287E+02   -0.53606E-07   -0.47546E-07  5720   0.182E-02
   1 F= -.30325242E+02 E0= -.30321141E+02  d E =-.820189E-02

Electric field gradients (V/A^2)
---------------------------------------------------------------------
 ion       V_xx      V_yy      V_zz      V_xy      V_xz      V_yz
---------------------------------------------------------------------
   1     -10.461   -10.453    20.914     0.007     0.001     0.001
   2     -10.461   -10.453    20.914     0.007     0.001     0.002
```

For an error bar it is repeated in LAK, on a 16×16×9 mesh of k-points. Its settings, its last cycles and its gradients are:

```
ENCUT = 600
LASPH = True
EDIFF = 4e-07
ISMEAR = 0
SIGMA = 0.1
METAGGA = LAK
LEFG = True

       N       E                     dE             d eps       ncg     rms          rms(c)
DAV:   7    -0.702613653566E+01   -0.11496E-04   -0.47033E-07  5944   0.109E-02    0.743E-04
DAV:   8    -0.702613804539E+01   -0.15097E-05   -0.15040E-07  5757   0.131E-02    0.418E-04
DAV:   9    -0.702613822720E+01   -0.18182E-06   -0.79069E-08  5136   0.787E-03
   1 F= -.70261382E+01 E0= -.70225172E+01  d E =-.724204E-02

Electric field gradients (V/A^2)
---------------------------------------------------------------------
 ion       V_xx      V_yy      V_zz      V_xy      V_xz      V_yz
---------------------------------------------------------------------
   1      -9.886    -9.877    19.763     0.007     0.001     0.002
   2      -9.886    -9.877    19.763     0.007     0.001     0.002
```

At Ti1, atom 1 of the table, the tensor's principal values are -10.45, -10.47 and 20.91 V/Å². As 1 V/Å² is 10²⁰ V/m², Vzz = 2.091×10²¹ V/m², and η = |-1.045 − (-1.047)|/2.091 = 0.00. Its coupling is C_Q = eQVzz/h = 0.02418 × (247) × (2.091) = 12.491 MHz.

| Site | Atoms | Vzz (10²¹ V/m²) | η |
| --- | --- | --- | --- |
| Ti1 | 2 | +2.091 ± 0.115 | 0.00 ± <0.01 |

| Site | Nucleus | C_Q (MHz) | Lines with no applied or hyperfine field (MHz) |
| --- | --- | --- | --- |
| Ti1 | ⁴⁹Ti | +12.49 ± 0.69 | 0.89, 1.78, 2.68 |

## Ba, a competing phase

Within 0.02 Å its space group is Im-3m, and its cell of 1 atom has these vectors in Å, which fix x, y and z: a₁ = (-2.5138, 2.5138, 2.5138); a₂ = (2.5138, -2.5138, 2.5138); a₃ = (2.5138, 2.5138, -2.5138). Each atom's number in VASP's tables for this cell (a supercell has its own), its site and its fractional coordinates are:

```
  1 Ba1   0.00000 0.00000 0.00000
```

| Site | Atoms in the cell | Neighbours (within 1.2 times either atom's nearest, as they are or scaled by covalent radii, with no atom but hydrogen between; a cation among anions lists only those) |
| --- | --- | --- |
| Ba1 | 1 | 8 Ba at 4.35 Å; 6 Ba at 5.03 Å |

The main run is in r²SCAN, on a 12×12×12 mesh of k-points. Its settings, its last cycles and its gradients are:

```
ENCUT = 600
LASPH = True
EDIFF = 2e-07
ISMEAR = 0
SIGMA = 0.1
METAGGA = R2SCAN
LEFG = True

       N       E                     dE             d eps       ncg     rms          rms(c)
DAV:   8    -0.277642420647E+02   -0.76042E-06   -0.96767E-08  1668   0.225E-03    0.168E-03
DAV:   9    -0.277642416737E+02    0.39092E-06   -0.65741E-08  1712   0.209E-03    0.459E-04
DAV:  10    -0.277642415831E+02    0.90597E-07   -0.16344E-08  1664   0.239E-03
   1 F= -.27764242E+02 E0= -.27761347E+02  d E =-.578906E-02

Electric field gradients (V/A^2)
---------------------------------------------------------------------
 ion       V_xx      V_yy      V_zz      V_xy      V_xz      V_yz
---------------------------------------------------------------------
   1      -0.000    -0.000     0.000    -0.000    -0.000    -0.000
```

For an error bar it is repeated in LAK, on a 12×12×12 mesh of k-points. Its settings, its last cycles and its gradients are:

```
ENCUT = 600
LASPH = True
EDIFF = 2e-07
ISMEAR = 0
SIGMA = 0.1
METAGGA = LAK
LEFG = True

       N       E                     dE             d eps       ncg     rms          rms(c)
DAV:   6     0.357016442269E+02    0.10054E-04   -0.28976E-05  2572   0.533E-02    0.213E-02
DAV:   7     0.357016539741E+02    0.97472E-05   -0.93556E-06  2352   0.227E-02    0.685E-04
DAV:   8     0.357016538548E+02   -0.11928E-06   -0.18722E-07  2840   0.564E-03
   1 F= 0.35701654E+02 E0= 0.35704578E+02  d E =-.584839E-02

Electric field gradients (V/A^2)
---------------------------------------------------------------------
 ion       V_xx      V_yy      V_zz      V_xy      V_xz      V_yz
---------------------------------------------------------------------
   1      -0.000    -0.000     0.000     0.000     0.000     0.000
```

Every gradient is under 0.005×10²¹ V/m², which is the numerical noise.

| Site | Atoms | Vzz (10²¹ V/m²) | η |
| --- | --- | --- | --- |
| Ba1 | 1 | +0.000 ± <0.001 | none |

## Mössbauer parameters from our DFT code

A Mössbauer spectrum senses three things at a nucleus. The electrons' density there moves the centre of the lines, which is the isomer shift. An electric field gradient splits them through the nucleus's quadrupole moment, and a magnetic field splits them through its magnetic moment.

The VASP runs don't give the electrons' total density at a nucleus, so a second plane-wave program, our DFT code, was given the same cell and atomic positions for F1-64 and Ti2Zn. It was set to use r²SCAN and HSE06, a cutoff of 500 eV, Gaussian smearing and no spin–orbit coupling, with the atoms held still. Its PAW datasets are its own defaults, not VASP's. It was given no Hubbard U. HSE06 wasn't run for F1-64, as this study leaves it out for a phase that is taken as a metal and has more than 12 atoms in its cell.

Our DFT code returns values at every nucleus. Those at Zn, which this study treats as a Mössbauer element, are listed below, rounded and with the atoms numbered as in VASP's tables. The column 'density' is the electrons' density at the nucleus in e/Å³. The last six columns are the Cartesian components of the electric field gradient in 10²¹ V/m².

```
F1-64, r²SCAN, 8×8×1 k-points, smearing of 0.1 eV
warnings on these values: symmetry_narrowed_by_mesh, gradients_without_spin_orbit
atom site       density       xx       yy       zz       xy       xz       yz
  25 Zn1     166472.747    1.474    1.502   -2.976    0.001    0.000   -0.002
  26 Zn2     166469.774   -0.528   -0.527    1.055    0.000    0.000   -0.001
  27 Zn1     166472.747    1.474    1.502   -2.976    0.001    0.000   -0.002
  28 Zn2     166469.774   -0.528   -0.527    1.055    0.000    0.000   -0.001
  29 Zn3     166472.765    1.417    1.379   -2.796    0.001    0.002   -0.001
  30 Zn3     166472.765    1.417    1.379   -2.796    0.001    0.002   -0.001
  31 Zn4     166483.630    0.636    0.588   -1.224    0.004    0.003   -0.002
  32 Zn4     166483.630    0.636    0.588   -1.224    0.004    0.003   -0.002
```

```
Ti2Zn, r²SCAN, 11×11×6 k-points, smearing of 0.1 eV
warnings on these values: symmetry_narrowed_by_mesh
atom site       density       xx       yy       zz       xy       xz       yz
   3 Zn1     166473.399    0.701    0.701   -1.403   -0.036   -0.017    0.017

Ti2Zn, HSE06, 11×11×6 k-points, smearing of 0.1 eV
warnings on these values: symmetry_narrowed_by_mesh, filled_band_counts_differ_across_k_points
atom site       density       xx       yy       zz       xy       xz       yz
   3 Zn1     166430.711    0.564    0.564   -1.128    0.049   -0.027    0.027
```

The warning gradients_without_spin_orbit means that spin–orbit coupling, which was left out, can change the field gradients at and near heavy atoms. The warning filled_band_counts_differ_across_k_points means that more bands are filled at some k-points than at others, as in a metal. The warning symmetry_narrowed_by_mesh means that the k-mesh has less symmetry than the crystal and the electrons take the mesh's, so like atoms can differ and a gradient can gain parts that the crystal's symmetry forbids.

Where a site has several atoms, its value is their mean. Where r²SCAN gives a and HSE06 gives b, the result is (a + b)/2 ± |a − b|/2. That ± shows how much the choice of functional matters. It leaves out any error that both runs share, such as from the structure or from the atoms' vibrations. A value that rests on one functional names it and has no ±, which doesn't make it more certain.

The isomer shift between two sites of one isotope is δ = α Δρ, where Δρ is the difference between the electrons' densities at their nuclei. The factor α depends on how the nucleus's size changes when it is excited, and can have either sign. These runs don't give α, so no shift is stated in mm/s, and whether a spectrometer would resolve two sites is left open. The ratios between one element's differences in density are still those between its differences in isomer shift. A measured line also moves with the atoms' vibrations (the second-order Doppler shift), which isn't included.

Nearly all of the density at a nucleus comes from the innermost shells, which bonding hardly changes, and its total depends on the functional. So a difference is only taken within one functional, from a calculated site that serves as the element's zero. The zero for Zn is Zn1 of Ti2Zn. There r²SCAN's total minus HSE06's is 166473.399 − 166430.711 = +42.688 e/Å³.

| Phase | Site | Atoms | r²SCAN | HSE06 | Density difference Δρ (e/Å³) |
| --- | --- | --- | --- | --- | --- |
| F1-64 | Zn1 | 2 | 166472.747 − 166473.399 = -0.652 | none | -0.65 (r²SCAN) |
| F1-64 | Zn2 | 2 | 166469.774 − 166473.399 = -3.625 | none | -3.62 (r²SCAN) |
| F1-64 | Zn3 | 2 | 166472.765 − 166473.399 = -0.634 | none | -0.63 (r²SCAN) |
| F1-64 | Zn4 | 2 | 166483.630 − 166473.399 = +10.231 | none | +10.23 (r²SCAN) |
| Ti2Zn | Zn1 | 1 | 166473.399 − 166473.399 = +0.000 | 166430.711 − 166430.711 = +0.000 | 0 (by definition) |

Among the sites of Zn in F1-64, Zn2 and Zn4 lie farthest apart in density, and so in isomer shift. Their difference is 166469.774 − 166483.630 = -13.856 e/Å³ in r²SCAN. Between F1-64 and a competing phase, the two sites of Zn in the table that an isomer shift would separate least are Zn3 of F1-64 and Zn1 of Ti2Zn. Their difference is 166472.765 − 166473.399 = -0.634 e/Å³ in r²SCAN.

The field gradient sets the quadrupole splitting, and our DFT code's is a second program's value to set beside VASP's. Each atom's tensor above is diagonalised by itself, and the site's eigenvalues are named so that |Vzz| ≥ |Vyy| ≥ |Vxx|. The asymmetry is η = (Vxx − Vyy)/Vzz. The eigenvalues are in 10²¹ V/m².

| Phase | Site | Functional | Vxx | Vyy | Vzz | η |
| --- | --- | --- | --- | --- | --- | --- |
| F1-64 | Zn1 | r²SCAN | +1.474 | +1.502 | -2.976 | (1.474 − 1.502)/(-2.976) = 0.009 |
| F1-64 | Zn2 | r²SCAN | -0.527 | -0.528 | +1.055 | (-0.527 − (-0.528))/1.055 = 0.001 |
| F1-64 | Zn3 | r²SCAN | +1.379 | +1.417 | -2.796 | (1.379 − 1.417)/(-2.796) = 0.014 |
| F1-64 | Zn4 | r²SCAN | +0.588 | +0.636 | -1.224 | (0.588 − 0.636)/(-1.224) = 0.039 |
| Ti2Zn | Zn1 | r²SCAN | +0.665 | +0.737 | -1.403 | (0.665 − 0.737)/(-1.403) = 0.051 |
| Ti2Zn | Zn1 | HSE06 | +0.516 | +0.613 | -1.129 | (0.516 − 0.613)/(-1.129) = 0.086 |

Zn1 of Ti2Zn lies on an axis of threefold or higher symmetry, so its η is 0. A run can give another value only because its k-mesh lacks that axis.

Taken together, the runs give these gradients.

| Phase | Site | Atoms | Vzz (10²¹ V/m²) | η |
| --- | --- | --- | --- | --- |
| F1-64 | Zn1 | 2 | -2.98 (r²SCAN) | 0.01 (r²SCAN) |
| F1-64 | Zn2 | 2 | +1.05 (r²SCAN) | 0.00 (r²SCAN) |
| F1-64 | Zn3 | 2 | -2.80 (r²SCAN) | 0.01 (r²SCAN) |
| F1-64 | Zn4 | 2 | -1.22 (r²SCAN) | 0.04 (r²SCAN) |
| Ti2Zn | Zn1 | 1 | -1.27 ± 0.14 | 0 (by symmetry) |

The DFT code runs printed above had no spin, so they give no magnetic field at a nucleus.

## Pictures

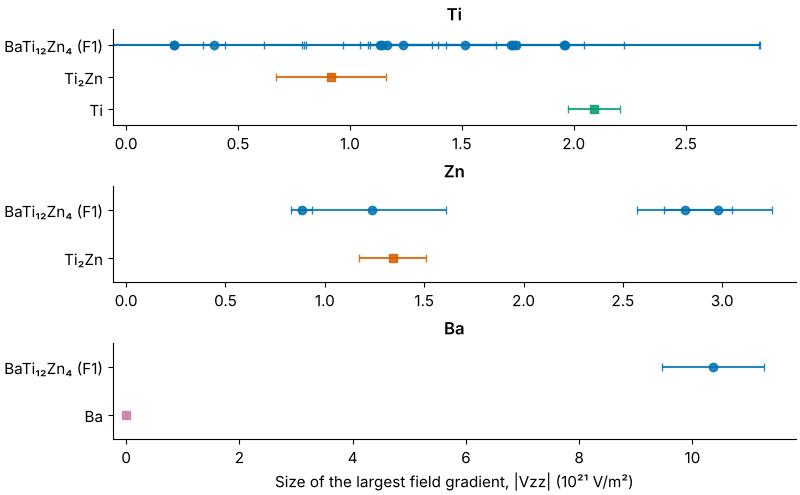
The size of the largest principal field gradient, |Vzz|, at each site of BaTi12Zn4 (F1), as circles, and of its competing phases, as squares, in VASP's r²SCAN. A bar is the change to LAK. Each element has its own scale.

Each is the whole time from the start to the converged result. Like runs can differ several times over from one machine to another.

```
Our DFT code, r²SCAN, densities at the nuclei, BaTi12Zn4 (F1-64), 34 atoms, 500 eV, 8×8×1 k-points: 0.70 min on 16 virtual CPU cores (Intel(R) Xeon(R) Processor @ 2.30GHz)
Our DFT code, r²SCAN, densities at the nuclei, Ti2Zn, 3 atoms, 500 eV, 11×11×6 k-points: 0.05 min on 16 virtual CPU cores (Intel(R) Xeon(R) Processor @ 2.30GHz)
Our DFT code, HSE06, densities at the nuclei, Ti2Zn, 3 atoms, 500 eV, 11×11×6 k-points: 1.1 min on 16 virtual CPU cores (Intel(R) Xeon(R) Processor @ 2.50GHz)
```

## Warnings and later runs

These are from the report's output for this calculation, and apply here too.

Warning: VASP freezes the atoms' inner shells, so their response is missing from its field gradients, and from their ±. In tests with a second program, our DFT code, freezing them usually left the gradients too small at Zn, often by more than such a ±. Any quadrupole coupling, splitting or resonance there would share that error.

Further known sources of error: the PAW files or their frozen cores; the mesh of k-points or wave vectors.
